# The search for the structures of KRb4Mg9Au4H27

The nominal charges in KRb4Mg9Au4H27 are K +1, Rb +1, Mg +2, Au +1 and H -1. A search relaxed 36129 starts, in cells of up to 45 atoms, and found 4196 distinct states, numbered from the lowest. These energies come from a learned interatomic potential, not from DFT, and are for static structures at zero pressure. They are in meV per atom above the lowest state. A structure is given by its space group, its conventional cell in Å and degrees, and one atom of each site, with its Wyckoff position and fractional coordinates. Wave vectors and meshes refer to the primitive cell that was calculated, which isn't always the one printed. An atom's neighbours are those within 1.2 times the distance of its nearest, with each distance scaled by the two atoms' covalent radii, and any within the sum of those radii.

## The course of the search

Of the states, 63 lie within 5 meV/atom of the lowest, 216 within 10, 1305 within 25, 3168 within 50 and 4105 within 100. After the first search, 3 more lineages each began from starts of their own, and then all were merged. Before the merger the first search ended at +9.7 meV/atom, and the others at 0.0, +3.5 and +6.4. No start reached the lowest state directly: it came from changing or reordering another, so a lower state may well exist. Within 50 meV/atom of it, starts reached 3167 states, 2503 of them only once and 168 twice. By the Chao1 estimate about 18528 more in that range were missed.

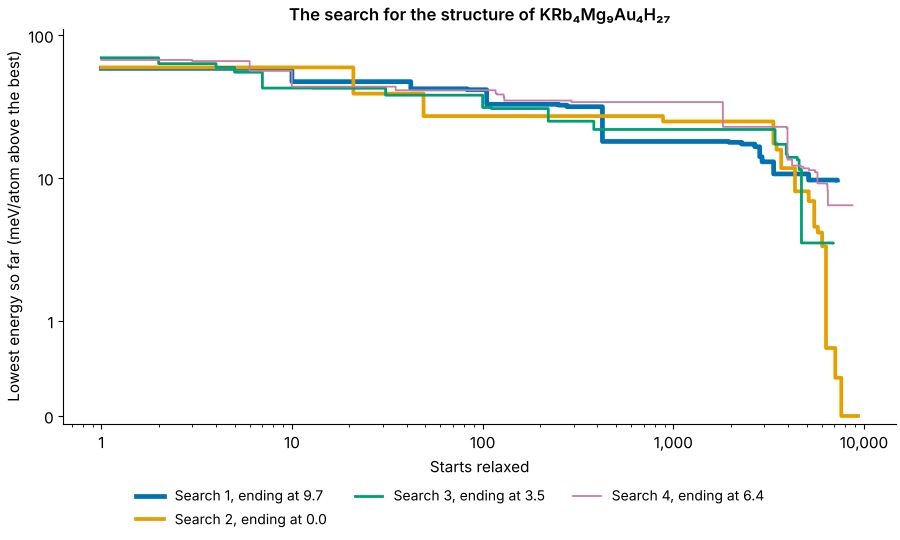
The lowest energy against the number of starts in 4 independent searches, which ended at 9.7, 0.0, 3.5 and 6.4 meV/atom above the lowest state. They were then merged, and 3,960 more starts, not shown, found nothing lower. The energy axis is linear up to 1 meV/atom and logarithmic above.

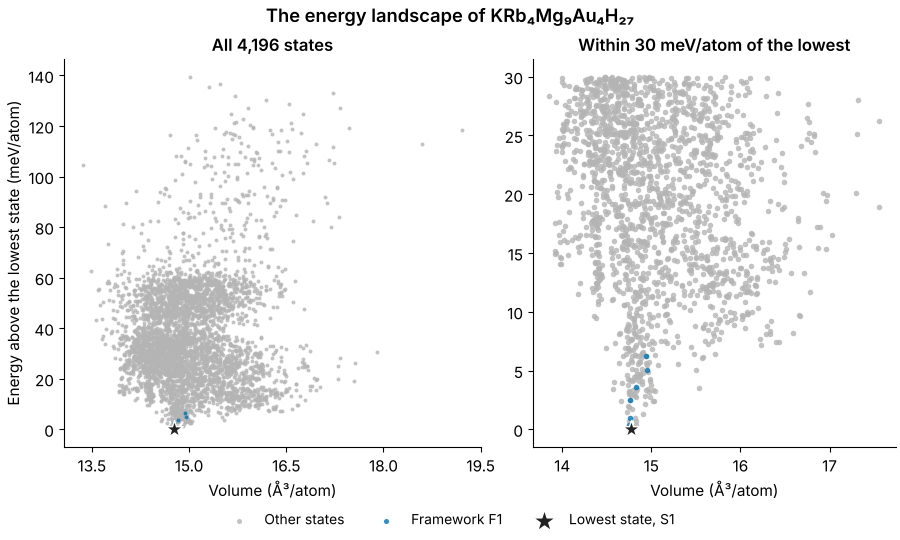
The energy and volume of the 4,196 states that the search relaxed fully, of which 1,815 lie within 30 meV/atom of the lowest. The lowest, S1, has space group P1 and 14.77 Å³/atom. Only the lower starts were followed to the end, so high states are under-counted. A framework's colour marks any state that loosely matches its geometry, in a cell of any size.

## The low-lying structures

S1, with 45 atoms in the cell that was calculated:
P1; a 8.710, b 9.451, c 9.598, α 106.0, β 117.0, γ 92.2
K 0.925 0.114 0.428
Rb 0.460 0.137 0.534
Rb 0.291 0.299 0.176
Rb 0.132 0.485 0.827
Rb 0.772 0.325 0.122
Mg 0.545 0.885 0.018
Mg 0.879 0.881 0.017
Mg 0.215 0.885 0.020
Mg 0.812 0.724 0.229
Mg 0.151 0.731 0.239
Mg 0.486 0.728 0.239
Mg 0.183 0.785 0.619
Mg 0.500 0.719 0.619
Mg 0.841 0.793 0.626
H 0.699 0.738 0.004
H 0.451 0.485 0.542
H 0.744 0.021 0.068
H 0.039 0.738 0.009
H 0.824 0.588 0.641
H 0.064 0.016 0.042
H 0.371 0.741 0.011
H 0.156 0.286 0.406
H 0.400 0.020 0.052
H 0.965 0.598 0.207
H 0.952 0.301 0.931
H 0.995 0.878 0.251
H 0.289 0.595 0.192
H 0.644 0.258 0.357
H 0.334 0.880 0.254
H 0.626 0.590 0.200
H 0.402 0.305 0.940
H 0.664 0.876 0.253
H 0.433 0.835 0.780
H 0.089 0.554 0.544
H 0.290 0.797 0.480
H 0.743 0.815 0.775
H 0.825 0.998 0.613
H 0.591 0.754 0.475
H 0.089 0.808 0.774
H 0.175 0.000 0.628
H 0.933 0.778 0.473
Au 0.729 0.425 0.494
Au 0.248 0.479 0.520
Au 0.290 0.148 0.792
Au 0.897 0.145 0.781
Rb has 6 to 8 H at 2.69–3.33 Å (uncounted ones from 3.24); K has 7 H at 2.66–2.92 Å; Mg has 5 or 6 H at 1.87–2.10 Å; Au has 2 or 3 H at 1.62–1.78 Å.
Volume 14.77 Å³/atom. Energy 0.0 meV/atom.
By those neighbours, the Rb polyhedra share corners, edges and faces with one another and form chains; no two K share an anion; the Mg polyhedra share corners and edges with one another and form sheets; no two Au share an anion. All the bonds between cations and anions together form a three-dimensional network.

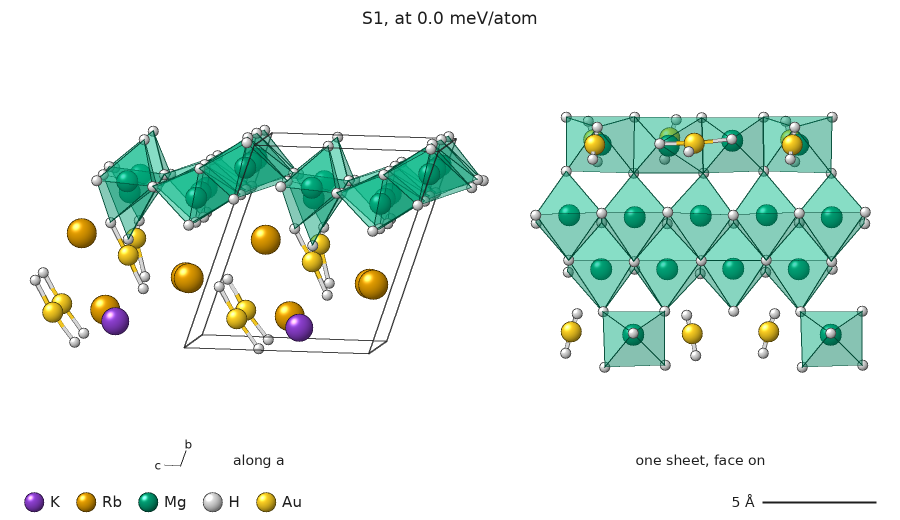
S1, at 0.0 meV/atom, seen along a (left) and as one sheet, face on (right), with its conventional cell outlined. Polyhedra are drawn round Mg, and the bonds of Rb and K are left out.

S2, with 45 atoms in the cell that was calculated:
P1; a 8.732, b 9.454, c 9.623, α 106.3, β 117.0, γ 92.0
K 0.917 0.110 0.416
Rb 0.469 0.151 0.527
Rb 0.294 0.302 0.168
Rb 0.118 0.483 0.824
Rb 0.758 0.317 0.104
Mg 0.540 0.876 0.009
Mg 0.873 0.875 0.009
Mg 0.211 0.885 0.017
Mg 0.807 0.718 0.222
Mg 0.146 0.725 0.232
Mg 0.482 0.726 0.233
Mg 0.179 0.796 0.617
Mg 0.496 0.704 0.606
Mg 0.837 0.792 0.618
H 0.695 0.731 0.997
H 0.431 0.498 0.535
H 0.735 0.013 0.056
H 0.037 0.735 0.003
H 0.827 0.588 0.629
H 0.060 0.014 0.041
H 0.364 0.738 0.005
H 0.149 0.260 0.366
H 0.397 0.016 0.044
H 0.958 0.590 0.195
H 0.950 0.295 0.928
H 0.990 0.872 0.244
H 0.285 0.593 0.183
H 0.641 0.259 0.345
H 0.329 0.879 0.252
H 0.621 0.586 0.194
H 0.388 0.304 0.927
H 0.660 0.871 0.246
H 0.426 0.815 0.768
H 0.161 0.586 0.602
H 0.279 0.768 0.469
H 0.738 0.810 0.767
H 0.825 0.997 0.604
H 0.588 0.755 0.468
H 0.086 0.818 0.771
H 0.187 0.001 0.606
H 0.931 0.776 0.467
Au 0.729 0.426 0.481
Au 0.188 0.432 0.487
Au 0.287 0.148 0.775
Au 0.896 0.141 0.774
Rb has 6 to 8 H at 2.71–3.34 Å (uncounted ones from 3.35); K has 7 H at 2.66–2.91 Å; Mg has 5 or 6 H at 1.85–2.05 Å; Au has 2 H at 1.62–1.66 Å.
Volume 14.83 Å³/atom. Energy +0.4 meV/atom.
By those neighbours, the Rb polyhedra share corners, edges and faces with one another and form chains; no two K share an anion; the Mg polyhedra share corners and edges with one another and form sheets; no two Au share an anion. All the bonds between cations and anions together form a three-dimensional network.

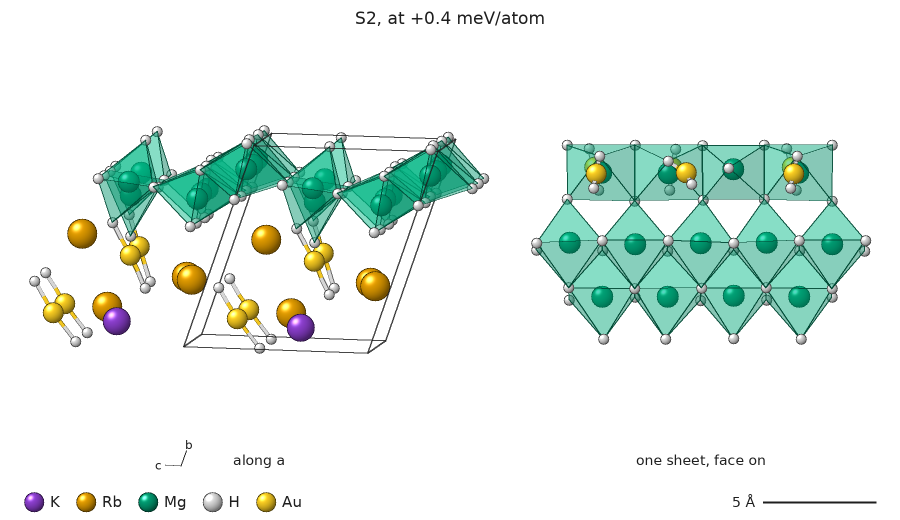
S2, at +0.4 meV/atom, seen along a (left) and as one sheet, face on (right), with its conventional cell outlined. Polyhedra are drawn round Mg, and the bonds of Rb and K are left out.

S3, with 45 atoms in the cell that was calculated:
P1; a 8.715, b 9.427, c 9.594, α 105.9, β 117.0, γ 91.9
K 0.739 0.271 0.058
Rb 0.562 0.435 0.698
Rb 0.257 0.242 0.114
Rb 0.895 0.082 0.407
Rb 0.097 0.443 0.800
Mg 0.534 0.844 0.994
Mg 0.868 0.839 0.993
Mg 0.207 0.843 0.001
Mg 0.805 0.683 0.211
Mg 0.142 0.688 0.215
Mg 0.475 0.686 0.215
Mg 0.178 0.774 0.605
Mg 0.519 0.849 0.613
Mg 0.836 0.784 0.612
H 0.687 0.691 0.978
H 0.428 0.811 0.756
H 0.730 0.978 0.039
H 0.025 0.691 0.982
H 0.832 0.565 0.595
H 0.054 0.971 0.022
H 0.358 0.694 0.980
H 0.061 0.265 0.290
H 0.389 0.978 0.028
H 0.956 0.552 0.190
H 0.859 0.281 0.840
H 0.980 0.832 0.223
H 0.280 0.549 0.169
H 0.629 0.261 0.278
H 0.320 0.832 0.227
H 0.621 0.549 0.181
H 0.405 0.300 0.884
H 0.650 0.829 0.222
H 0.568 0.080 0.695
H 0.198 0.567 0.610
H 0.277 0.755 0.456
H 0.730 0.771 0.751
H 0.929 0.016 0.688
H 0.587 0.737 0.453
H 0.085 0.786 0.756
H 0.195 0.980 0.593
H 0.931 0.761 0.457
Au 0.729 0.418 0.428
Au 0.120 0.421 0.440
Au 0.307 0.137 0.744
Au 0.772 0.089 0.718
Rb has 6 to 8 H at 2.70–3.34 Å (uncounted ones from 3.37); K has 8 H at 2.69–3.05 Å; Mg has 5 or 6 H at 1.87–2.11 Å; Au has 2 or 3 H at 1.62–1.77 Å.
Volume 14.75 Å³/atom. Energy +0.4 meV/atom.
By those neighbours, the Rb polyhedra share corners and edges with one another and form chains; no two K share an anion; the Mg polyhedra share corners and edges with one another and form sheets; no two Au share an anion. All the bonds between cations and anions together form a three-dimensional network.

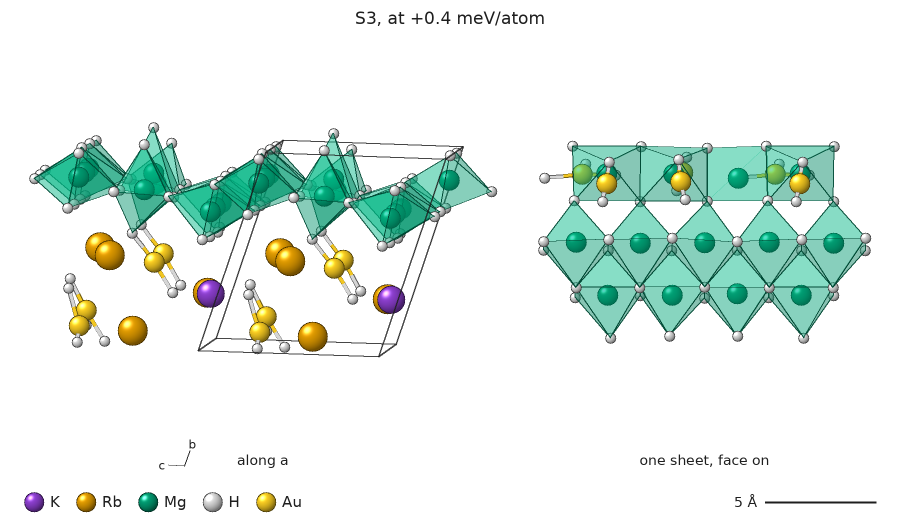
S3, at +0.4 meV/atom, seen along a (left) and as one sheet, face on (right), with its conventional cell outlined. Polyhedra are drawn round Mg, and the bonds of Rb and K are left out.

S4, with 45 atoms in the cell that was calculated:
P1; a 8.703, b 9.304, c 9.569, α 97.4, β 116.4, γ 100.2
K 0.845 0.072 0.461
Rb 0.527 0.497 0.736
Rb 0.267 0.144 0.336
Rb 0.685 0.270 0.105
Rb 0.104 0.413 0.882
Mg 0.574 0.847 0.018
Mg 0.904 0.840 0.015
Mg 0.242 0.845 0.017
Mg 0.825 0.687 0.250
Mg 0.160 0.686 0.251
Mg 0.488 0.676 0.248
Mg 0.207 0.783 0.628
Mg 0.581 0.857 0.637
Mg 0.860 0.749 0.638
H 0.710 0.698 0.022
H 0.463 0.818 0.778
H 0.781 0.983 0.047
H 0.047 0.691 0.016
H 0.842 0.541 0.667
H 0.103 0.974 0.031
H 0.379 0.694 0.013
H 0.007 0.270 0.358
H 0.448 0.982 0.045
H 0.958 0.554 0.234
H 0.774 0.309 0.864
H 0.019 0.837 0.247
H 0.280 0.544 0.218
H 0.613 0.251 0.361
H 0.354 0.833 0.247
H 0.621 0.546 0.219
H 0.367 0.289 0.863
H 0.680 0.829 0.248
H 0.520 0.031 0.549
H 0.182 0.569 0.653
H 0.304 0.761 0.486
H 0.753 0.760 0.785
H 0.824 0.942 0.660
H 0.598 0.710 0.483
H 0.115 0.791 0.781
H 0.193 0.985 0.574
H 0.948 0.745 0.485
Au 0.728 0.398 0.508
Au 0.086 0.423 0.498
Au 0.286 0.135 0.724
Au 0.650 0.170 0.709
Rb has 7 or 8 H at 2.69–3.23 Å; K has 4 H at 2.44–2.76 Å; Mg has 6 H at 1.87–2.12 Å; Au has 2 H at 1.62–1.65 Å.
Volume 14.75 Å³/atom. Energy +0.7 meV/atom.
By those neighbours, the Rb polyhedra share corners and edges with one another and form chains; no two K share an anion; the Mg polyhedra share corners, edges and faces with one another and form sheets; no two Au share an anion. All the bonds between cations and anions together form a three-dimensional network.

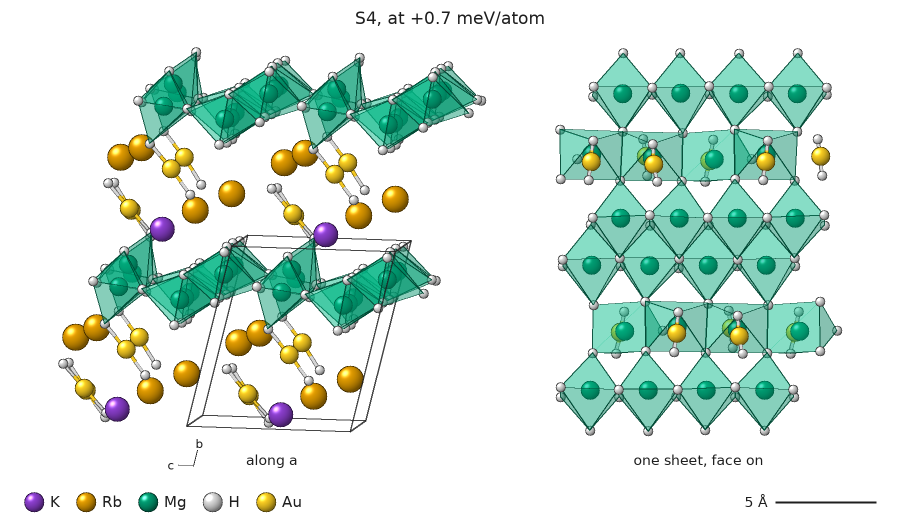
S4, at +0.7 meV/atom, seen along a (left) and as one sheet, face on (right), with its conventional cell outlined. Polyhedra are drawn round Mg, and the bonds of Rb and K are left out.

S5, with 45 atoms in the cell that was calculated:
P1; a 8.731, b 9.457, c 9.610, α 106.7, β 117.0, γ 91.0
K 0.671 0.735 0.935
Rb 0.852 0.574 0.299
Rb 0.145 0.757 0.883
Rb 0.500 0.919 0.590
Rb 0.301 0.558 0.193
Mg 0.532 0.158 0.002
Mg 0.868 0.158 0.002
Mg 0.196 0.156 0.994
Mg 0.596 0.320 0.789
Mg 0.924 0.311 0.780
Mg 0.258 0.311 0.780
Mg 0.567 0.232 0.390
Mg 0.885 0.142 0.378
Mg 0.223 0.231 0.391
H 0.713 0.310 0.021
H 0.666 0.206 0.241
H 0.674 0.023 0.954
H 0.042 0.306 0.015
H 0.208 0.438 0.387
H 0.014 0.024 0.968
H 0.376 0.307 0.015
H 0.772 0.740 0.713
H 0.347 0.026 0.969
H 0.778 0.451 0.815
H 0.994 0.702 0.119
H 0.750 0.171 0.774
H 0.117 0.449 0.825
H 0.347 0.737 0.712
H 0.083 0.167 0.769
H 0.443 0.450 0.812
H 0.547 0.701 0.131
H 0.423 0.170 0.773
H 0.829 0.934 0.302
H 0.582 0.440 0.389
H 0.814 0.252 0.540
H 0.975 0.197 0.240
H 0.212 0.026 0.398
H 0.124 0.249 0.539
H 0.319 0.217 0.241
H 0.561 0.023 0.378
H 0.471 0.252 0.542
Au 0.286 0.582 0.559
Au 0.677 0.585 0.560
Au 0.588 0.872 0.257
Au 0.091 0.868 0.253
Rb has 5 to 7 H at 2.73–3.24 Å (uncounted ones from 3.30); K has 8 H at 2.64–3.09 Å; Mg has 5 or 6 H at 1.86–2.04 Å; Au has 2 H at 1.62–1.66 Å.
Volume 14.82 Å³/atom. Energy +0.7 meV/atom.
By those neighbours, the Rb polyhedra share corners and edges with one another and form chains; no two K share an anion; the Mg polyhedra share corners and edges with one another and form sheets; no two Au share an anion. All the bonds between cations and anions together form a three-dimensional network.

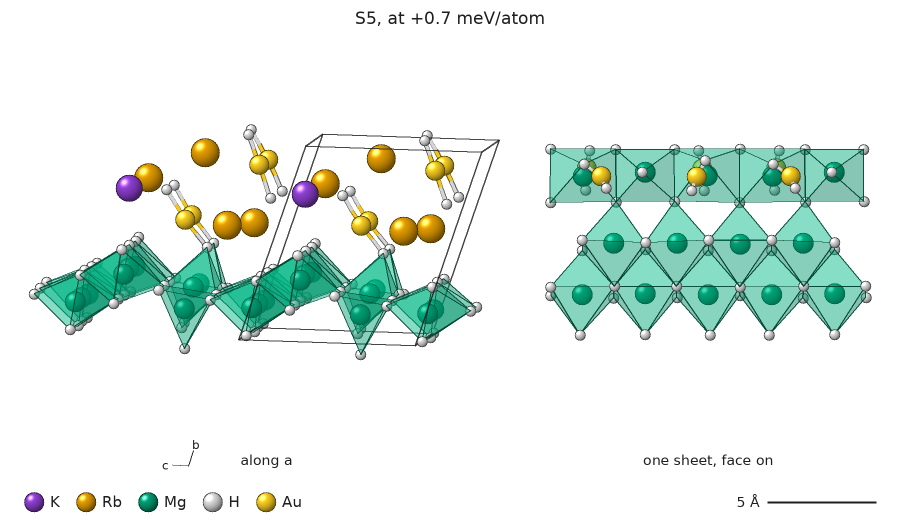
S5, at +0.7 meV/atom, seen along a (left) and as one sheet, face on (right), with its conventional cell outlined. Polyhedra are drawn round Mg, and the bonds of Rb and K are left out.

S6, with 45 atoms in the cell that was calculated:
P1; a 8.721, b 9.385, c 9.599, α 105.4, β 116.9, γ 92.0
K 0.126 0.493 0.830
Rb 0.460 0.130 0.531
Rb 0.285 0.296 0.174
Rb 0.923 0.121 0.426
Rb 0.756 0.321 0.106
Mg 0.544 0.879 0.014
Mg 0.877 0.876 0.014
Mg 0.214 0.882 0.018
Mg 0.814 0.721 0.230
Mg 0.151 0.726 0.238
Mg 0.485 0.722 0.237
Mg 0.185 0.782 0.621
Mg 0.502 0.717 0.620
Mg 0.842 0.792 0.626
H 0.700 0.732 0.004
H 0.453 0.486 0.542
H 0.740 0.016 0.060
H 0.040 0.732 0.007
H 0.833 0.588 0.649
H 0.061 0.012 0.038
H 0.368 0.734 0.007
H 0.167 0.286 0.404
H 0.400 0.017 0.049
H 0.967 0.593 0.211
H 0.953 0.312 0.926
H 0.994 0.873 0.247
H 0.289 0.590 0.190
H 0.632 0.271 0.353
H 0.332 0.875 0.250
H 0.631 0.586 0.205
H 0.384 0.319 0.934
H 0.661 0.870 0.248
H 0.434 0.833 0.778
H 0.096 0.550 0.557
H 0.289 0.793 0.479
H 0.743 0.812 0.774
H 0.824 0.000 0.621
H 0.592 0.754 0.475
H 0.090 0.808 0.774
H 0.188 0.002 0.636
H 0.936 0.779 0.475
Au 0.727 0.433 0.495
Au 0.252 0.478 0.524
Au 0.287 0.157 0.793
Au 0.898 0.152 0.783
Rb has 6 to 8 H at 2.71–3.32 Å (uncounted ones from 3.36); K has 7 H at 2.62–2.93 Å; Mg has 5 or 6 H at 1.87–2.11 Å; Au has 2 or 3 H at 1.62–1.77 Å.
Volume 14.76 Å³/atom. Energy +1.0 meV/atom.
By those neighbours, the Rb polyhedra share corners, edges and faces with one another and form chains; no two K share an anion; the Mg polyhedra share corners and edges with one another and form sheets; no two Au share an anion. All the bonds between cations and anions together form a three-dimensional network.

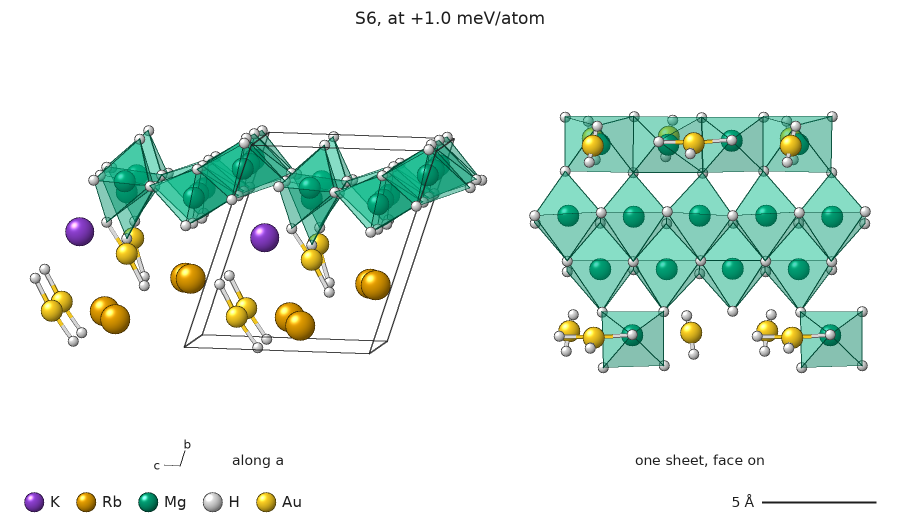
S6, at +1.0 meV/atom, seen along a (left) and as one sheet, face on (right), with its conventional cell outlined. Polyhedra are drawn round Mg, and the bonds of Rb and K are left out.

S7, with 45 atoms in the cell that was calculated:
P1; a 8.737, b 9.439, c 9.612, α 106.4, β 117.0, γ 91.4
K 0.501 0.926 0.598
Rb 0.851 0.584 0.297
Rb 0.139 0.752 0.874
Rb 0.298 0.552 0.190
Rb 0.673 0.736 0.939
Mg 0.530 0.157 0.002
Mg 0.866 0.156 0.002
Mg 0.193 0.151 0.993
Mg 0.595 0.319 0.789
Mg 0.923 0.308 0.779
Mg 0.257 0.308 0.779
Mg 0.566 0.232 0.391
Mg 0.883 0.140 0.380
Mg 0.222 0.229 0.392
H 0.712 0.310 0.022
H 0.662 0.201 0.241
H 0.669 0.024 0.950
H 0.040 0.301 0.014
H 0.204 0.436 0.386
H 0.010 0.019 0.968
H 0.373 0.303 0.013
H 0.762 0.752 0.697
H 0.344 0.022 0.968
H 0.781 0.450 0.818
H 0.014 0.708 0.120
H 0.746 0.168 0.773
H 0.116 0.446 0.825
H 0.338 0.745 0.698
H 0.080 0.163 0.768
H 0.443 0.448 0.815
H 0.537 0.705 0.138
H 0.421 0.167 0.772
H 0.822 0.934 0.310
H 0.584 0.439 0.387
H 0.813 0.253 0.540
H 0.973 0.190 0.240
H 0.223 0.028 0.413
H 0.123 0.247 0.539
H 0.317 0.215 0.241
H 0.561 0.026 0.395
H 0.471 0.258 0.544
Au 0.280 0.586 0.551
Au 0.673 0.592 0.551
Au 0.579 0.875 0.268
Au 0.111 0.871 0.261
Rb has 6 to 8 H at 2.69–3.28 Å (uncounted ones from 3.35); K has 7 H at 2.63–2.85 Å; Mg has 5 or 6 H at 1.85–2.03 Å; Au has 2 H at 1.62–1.66 Å.
Volume 14.82 Å³/atom. Energy +1.0 meV/atom.
By those neighbours, the Rb polyhedra share corners, edges and faces with one another and form chains; no two K share an anion; the Mg polyhedra share corners and edges with one another and form sheets; no two Au share an anion. All the bonds between cations and anions together form a three-dimensional network.

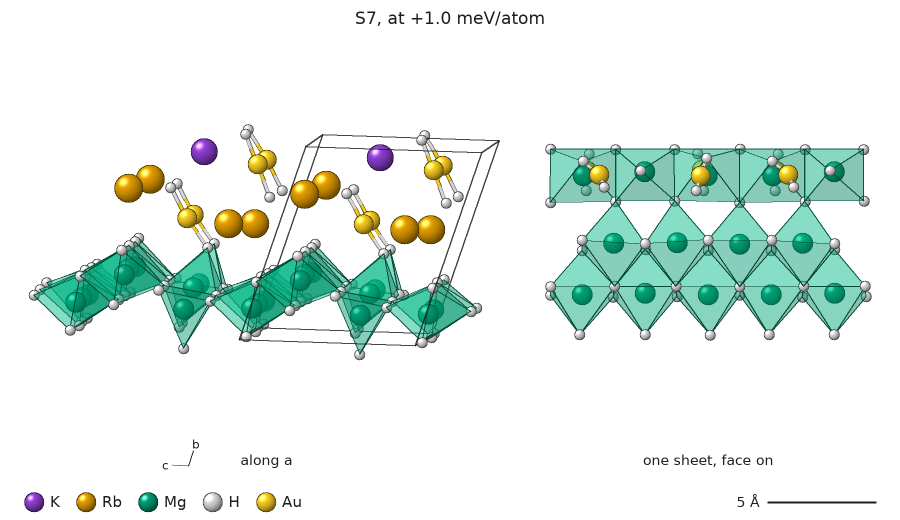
S7, at +1.0 meV/atom, seen along a (left) and as one sheet, face on (right), with its conventional cell outlined. Polyhedra are drawn round Mg, and the bonds of Rb and K are left out.

S8, with 45 atoms in the cell that was calculated:
P1; a 8.770, b 9.296, c 9.488, α 96.8, β 114.8, γ 101.2
K 0.847 0.067 0.480
Rb 0.505 0.501 0.704
Rb 0.276 0.118 0.352
Rb 0.679 0.278 0.108
Rb 0.103 0.418 0.887
Mg 0.572 0.834 0.010
Mg 0.914 0.823 0.015
Mg 0.250 0.843 0.019
Mg 0.823 0.690 0.256
Mg 0.157 0.681 0.256
Mg 0.494 0.689 0.268
Mg 0.207 0.781 0.626
Mg 0.655 0.894 0.722
Mg 0.867 0.749 0.644
H 0.709 0.690 0.022
H 0.461 0.799 0.770
H 0.758 0.958 0.975
H 0.059 0.685 0.026
H 0.839 0.537 0.656
H 0.111 0.966 0.036
H 0.384 0.691 0.020
H 0.999 0.254 0.348
H 0.453 0.976 0.030
H 0.949 0.555 0.236
H 0.759 0.341 0.861
H 0.009 0.838 0.241
H 0.290 0.549 0.236
H 0.612 0.238 0.366
H 0.354 0.837 0.247
H 0.626 0.558 0.244
H 0.370 0.303 0.868
H 0.682 0.839 0.245
H 0.549 0.030 0.584
H 0.162 0.555 0.636
H 0.274 0.763 0.471
H 0.772 0.741 0.795
H 0.871 0.954 0.709
H 0.617 0.747 0.507
H 0.120 0.779 0.782
H 0.198 0.992 0.594
H 0.949 0.758 0.489
Au 0.726 0.390 0.505
Au 0.073 0.407 0.485
Au 0.290 0.146 0.736
Au 0.655 0.187 0.723
Rb has 7 H at 2.65–3.11 Å; K has 4 H at 2.47–2.78 Å; Mg has 6 H at 1.80–2.18 Å; Au has 2 H at 1.62–1.65 Å.
Volume 14.91 Å³/atom. Energy +1.3 meV/atom.
By those neighbours, the Rb polyhedra share corners and edges with one another and form chains; no two K share an anion; the Mg polyhedra share corners, edges and faces with one another and form sheets; no two Au share an anion. All the bonds between cations and anions together form a three-dimensional network.

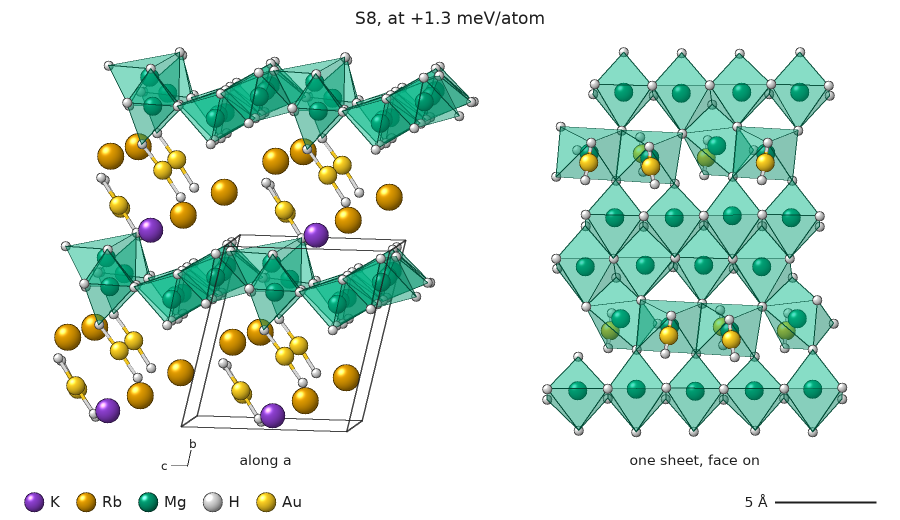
S8, at +1.3 meV/atom, seen along a (left) and as one sheet, face on (right), with its conventional cell outlined. Polyhedra are drawn round Mg, and the bonds of Rb and K are left out.

S9, with 45 atoms in the cell that was calculated:
Cm; a 16.963, b 8.764, c 9.251, α 90.0, β 105.4, γ 90.0
K 2a 0.703 0.000 0.485
Rb 2a 0.740 0.500 0.406
Rb 2a 0.874 0.000 0.277
Rb 2a 0.978 0.500 0.149
Rb 2a 0.551 0.500 0.063
Mg 4b 0.793 0.334 0.872
Mg 2a 0.795 0.000 0.870
Mg 2a 0.908 0.500 0.712
Mg 4b 0.903 0.831 0.703
Mg 4b 0.600 0.172 0.790
Mg 2a 0.600 0.500 0.702
H 2a 0.790 0.500 0.722
H 2a 0.589 0.500 0.499
H 2a 0.809 0.500 0.007
H 4b 0.789 0.833 0.721
H 4b 0.613 0.808 0.586
H 4b 0.809 0.836 0.003
H 4b 0.501 0.308 0.261
H 4b 0.888 0.663 0.573
H 4b 0.744 0.803 0.290
H 4b 0.910 0.668 0.859
H 2a 0.883 0.000 0.571
H 2a 0.909 0.000 0.851
H 4b 0.674 0.346 0.820
H 4b 0.524 0.346 0.754
H 4b 0.586 0.829 0.997
H 2a 0.675 0.000 0.808
H 2a 0.526 0.000 0.758
Au 4b 0.558 0.729 0.429
Au 4b 0.668 0.179 0.140
Rb has 6 or 7 H at 2.67–3.08 Å; K has 7 H at 2.61–2.94 Å; Mg has 5 or 6 H at 1.84–2.03 Å; Au has 2 H at 1.62–1.65 Å.
Volume 14.73 Å³/atom. Energy +1.5 meV/atom.
By those neighbours, the Rb polyhedra share corners and edges with one another and form chains; no two K share an anion; the Mg polyhedra share corners and edges with one another and form sheets; no two Au share an anion. All the bonds between cations and anions together form a three-dimensional network.

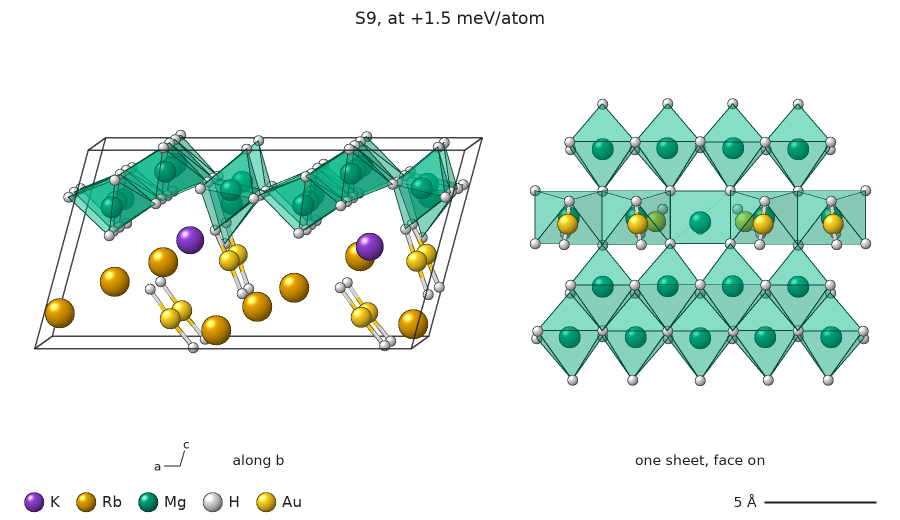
S9, at +1.5 meV/atom, seen along b (left) and as one sheet, face on (right), with its conventional cell outlined. Polyhedra are drawn round Mg, and the bonds of Rb and K are left out.

S10, with 45 atoms in the cell that was calculated:
P1; a 8.679, b 9.367, c 9.602, α 97.7, β 116.6, γ 100.5
K 0.258 0.483 0.671
Rb 0.689 0.568 0.534
Rb 0.107 0.711 0.308
Rb 0.530 0.840 0.078
Rb 0.956 0.906 0.956
Mg 0.550 0.136 0.397
Mg 0.890 0.146 0.402
Mg 0.219 0.138 0.398
Mg 0.632 0.295 0.164
Mg 0.969 0.296 0.166
Mg 0.305 0.306 0.169
Mg 0.585 0.197 0.786
Mg 0.934 0.231 0.775
Mg 0.211 0.123 0.774
H 0.747 0.292 0.400
H 0.947 0.438 0.746
H 0.689 0.011 0.383
H 0.196 0.718 0.060
H 0.086 0.288 0.397
H 0.009 0.002 0.367
H 0.417 0.288 0.404
H 0.777 0.699 0.057
H 0.339 0.000 0.364
H 0.836 0.426 0.181
H 0.028 0.663 0.553
H 0.774 0.146 0.169
H 0.175 0.437 0.199
H 0.114 0.158 0.172
H 0.845 0.234 0.930
H 0.515 0.436 0.199
H 0.420 0.681 0.556
H 0.437 0.148 0.168
H 0.676 0.188 0.633
H 0.595 0.407 0.752
H 0.963 0.038 0.739
H 0.048 0.230 0.633
H 0.266 0.949 0.865
H 0.192 0.264 0.934
H 0.328 0.157 0.635
H 0.595 0.994 0.834
H 0.487 0.217 0.928
Au 0.071 0.575 0.908
Au 0.694 0.549 0.911
Au 0.501 0.839 0.690
Au 0.145 0.807 0.706
Rb has 4 to 8 H at 2.58–3.25 Å (uncounted ones from 3.13); K has 6 H at 2.58–3.05 Å; Mg has 6 H at 1.86–2.10 Å; Au has 2 H at 1.62–1.65 Å.
Volume 14.78 Å³/atom. Energy +1.7 meV/atom.
By those neighbours, the Rb polyhedra share corners and edges with one another and form chains; no two K share an anion; the Mg polyhedra share corners, edges and faces with one another and form sheets; no two Au share an anion. All the bonds between cations and anions together form a three-dimensional network.

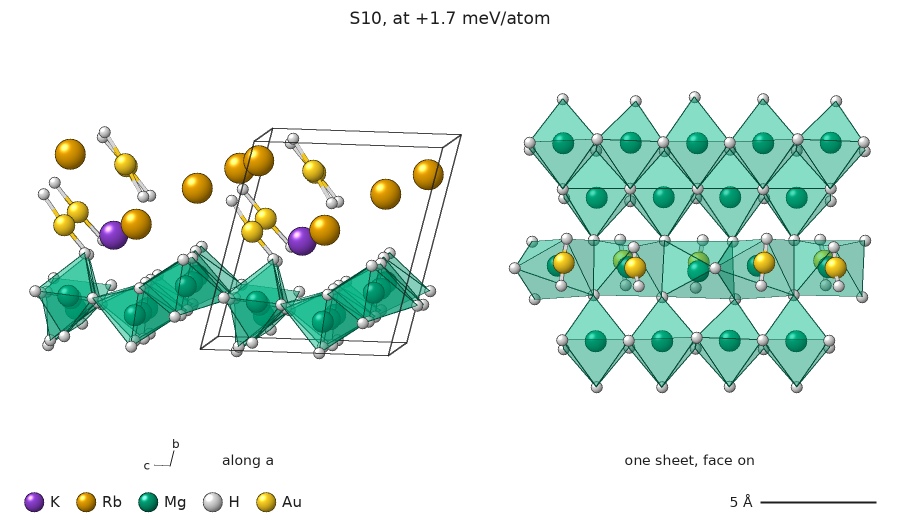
S10, at +1.7 meV/atom, seen along a (left) and as one sheet, face on (right), with its conventional cell outlined. Polyhedra are drawn round Mg, and the bonds of Rb and K are left out.

S11, with 45 atoms in the cell that was calculated:
P1; a 8.689, b 9.416, c 9.539, α 97.7, β 116.6, γ 100.8
K 0.720 0.725 0.911
Rb 0.876 0.504 0.281
Rb 0.138 0.855 0.679
Rb 0.564 0.920 0.563
Rb 0.301 0.583 0.141
Mg 0.496 0.158 0.004
Mg 0.824 0.150 0.000
Mg 0.156 0.151 0.000
Mg 0.579 0.313 0.772
Mg 0.914 0.324 0.775
Mg 0.242 0.312 0.770
Mg 0.542 0.247 0.380
Mg 0.819 0.141 0.381
Mg 0.194 0.214 0.391
H 0.692 0.298 0.000
H 0.652 0.241 0.235
H 0.612 0.014 0.966
H 0.025 0.302 0.010
H 0.221 0.426 0.369
H 0.943 0.013 0.965
H 0.355 0.306 0.004
H 0.804 0.735 0.671
H 0.294 0.025 0.985
H 0.787 0.455 0.809
H 0.032 0.711 0.144
H 0.722 0.175 0.774
H 0.126 0.452 0.805
H 0.397 0.715 0.677
H 0.043 0.165 0.770
H 0.447 0.444 0.788
H 0.630 0.688 0.142
H 0.380 0.162 0.771
H 0.875 0.965 0.464
H 0.560 0.455 0.353
H 0.803 0.286 0.538
H 0.936 0.176 0.239
H 0.201 0.012 0.438
H 0.095 0.235 0.533
H 0.284 0.204 0.237
H 0.574 0.056 0.351
H 0.455 0.252 0.535
Au 0.318 0.566 0.531
Au 0.682 0.592 0.518
Au 0.751 0.828 0.300
Au 0.110 0.864 0.285
Rb has 4 to 7 H at 2.56–3.09 Å (uncounted ones from 3.17); K has 8 H at 2.66–3.10 Å; Mg has 6 H at 1.87–2.09 Å; Au has 2 H at 1.62–1.65 Å.
Volume 14.75 Å³/atom. Energy +1.9 meV/atom.
By those neighbours, the Rb polyhedra share corners and edges with one another and form chains; no two K share an anion; the Mg polyhedra share corners, edges and faces with one another and form sheets; no two Au share an anion. All the bonds between cations and anions together form a three-dimensional network.

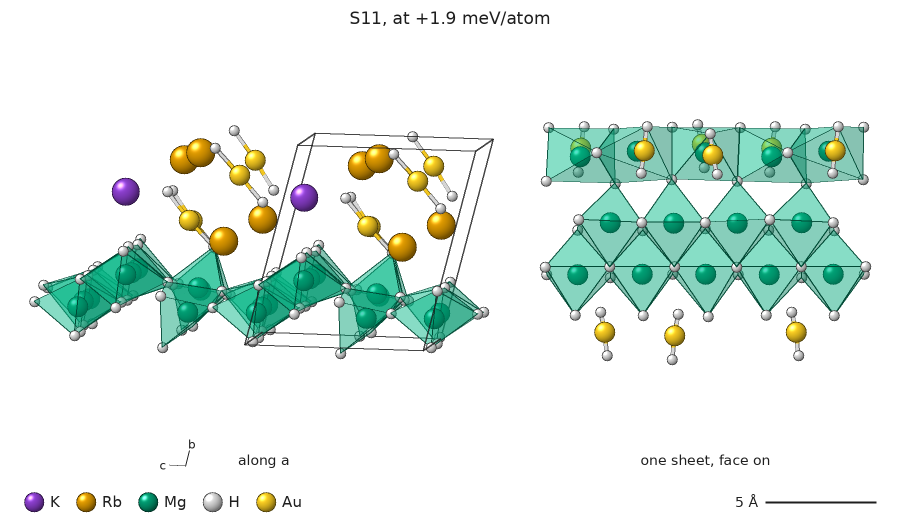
S11, at +1.9 meV/atom, seen along a (left) and as one sheet, face on (right), with its conventional cell outlined. Polyhedra are drawn round Mg, and the bonds of Rb and K are left out.

S12, with 45 atoms in the cell that was calculated:
P1; a 8.835, b 9.541, c 9.963, α 63.1, β 74.7, γ 62.6
K 0.863 0.539 0.090
Rb 0.440 0.815 0.289
Rb 0.160 0.194 0.462
Rb 0.843 0.993 0.265
Rb 0.441 0.510 0.113
Mg 0.511 0.972 0.858
Mg 0.841 0.973 0.862
Mg 0.174 0.967 0.874
Mg 0.826 0.777 0.693
Mg 0.157 0.768 0.707
Mg 0.491 0.772 0.702
Mg 0.171 0.373 0.778
Mg 0.520 0.377 0.726
Mg 0.823 0.366 0.825
H 0.707 0.999 0.714
H 0.507 0.457 0.514
H 0.662 0.910 0.000
H 0.043 0.996 0.720
H 0.878 0.398 0.608
H 0.984 0.933 0.999
H 0.369 0.998 0.717
H 0.175 0.728 0.276
H 0.336 0.913 0.002
H 0.012 0.817 0.565
H 0.843 0.251 0.339
H 0.961 0.744 0.850
H 0.336 0.825 0.569
H 0.800 0.711 0.277
H 0.293 0.742 0.853
H 0.673 0.817 0.565
H 0.448 0.172 0.194
H 0.628 0.737 0.854
H 0.412 0.218 0.804
H 0.217 0.378 0.577
H 0.278 0.524 0.746
H 0.727 0.216 0.818
H 0.774 0.333 0.024
H 0.582 0.524 0.764
H 0.070 0.214 0.821
H 0.123 0.314 0.004
H 0.934 0.526 0.777
Au 0.684 0.349 0.434
Au 0.836 0.562 0.445
Au 0.188 0.562 0.432
Au 0.291 0.245 0.092
Rb has 6 to 8 H at 2.69–3.21 Å; K has 8 H at 2.56–3.06 Å; Mg has 5 or 6 H at 1.82–2.08 Å; Au has 2 H at 1.62–1.65 Å.
Volume 14.74 Å³/atom. Energy +2.0 meV/atom.
By those neighbours, the Rb polyhedra share corners and edges with one another and form sheets; no two K share an anion; the Mg polyhedra share corners and edges with one another and form sheets; no two Au share an anion. All the bonds between cations and anions together form a three-dimensional network.

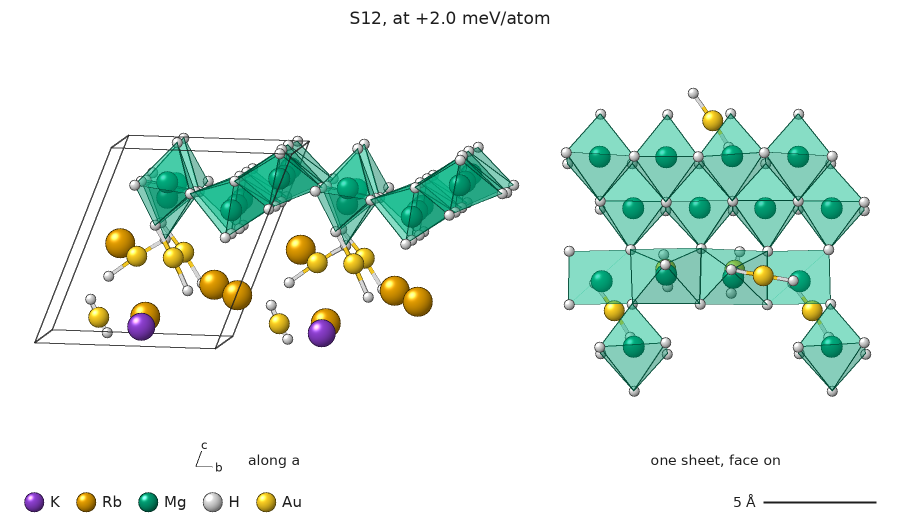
S12, at +2.0 meV/atom, seen along a (left) and as one sheet, face on (right), with its conventional cell outlined. Polyhedra are drawn round Mg, and the bonds of Rb and K are left out.

S13, with 45 atoms in the cell that was calculated:
P1; a 8.748, b 9.315, c 9.512, α 97.0, β 114.9, γ 101.1
K 0.278 0.478 0.698
Rb 0.689 0.564 0.531
Rb 0.111 0.704 0.307
Rb 0.517 0.866 0.064
Rb 0.946 0.911 0.940
Mg 0.542 0.139 0.400
Mg 0.881 0.161 0.405
Mg 0.222 0.151 0.410
Mg 0.634 0.300 0.162
Mg 0.970 0.293 0.164
Mg 0.298 0.294 0.152
Mg 0.585 0.204 0.792
Mg 0.927 0.234 0.774
Mg 0.139 0.089 0.696
H 0.734 0.298 0.393
H 0.946 0.444 0.758
H 0.682 0.017 0.382
H 0.194 0.731 0.056
H 0.085 0.296 0.399
H 0.036 0.027 0.445
H 0.411 0.292 0.400
H 0.780 0.715 0.073
H 0.338 0.007 0.388
H 0.842 0.426 0.182
H 0.036 0.636 0.557
H 0.786 0.144 0.179
H 0.167 0.426 0.176
H 0.113 0.148 0.179
H 0.843 0.224 0.929
H 0.503 0.432 0.183
H 0.414 0.668 0.552
H 0.437 0.144 0.172
H 0.672 0.203 0.636
H 0.614 0.424 0.774
H 0.920 0.030 0.701
H 0.027 0.247 0.627
H 0.239 0.950 0.830
H 0.173 0.231 0.914
H 0.332 0.185 0.650
H 0.586 0.988 0.814
H 0.518 0.213 0.948
Au 0.071 0.584 0.913
Au 0.704 0.566 0.930
Au 0.495 0.830 0.679
Au 0.137 0.792 0.693
Rb has 4 or 7 H at 2.59–3.03 Å (uncounted ones from 3.12); K has 6 H at 2.55–2.88 Å; Mg has 6 H at 1.80–2.19 Å; Au has 2 H at 1.62–1.65 Å.
Volume 14.93 Å³/atom. Energy +2.2 meV/atom.
By those neighbours, the Rb polyhedra share corners and edges with one another and form chains; no two K share an anion; the Mg polyhedra share corners, edges and faces with one another and form sheets; no two Au share an anion. All the bonds between cations and anions together form a three-dimensional network.

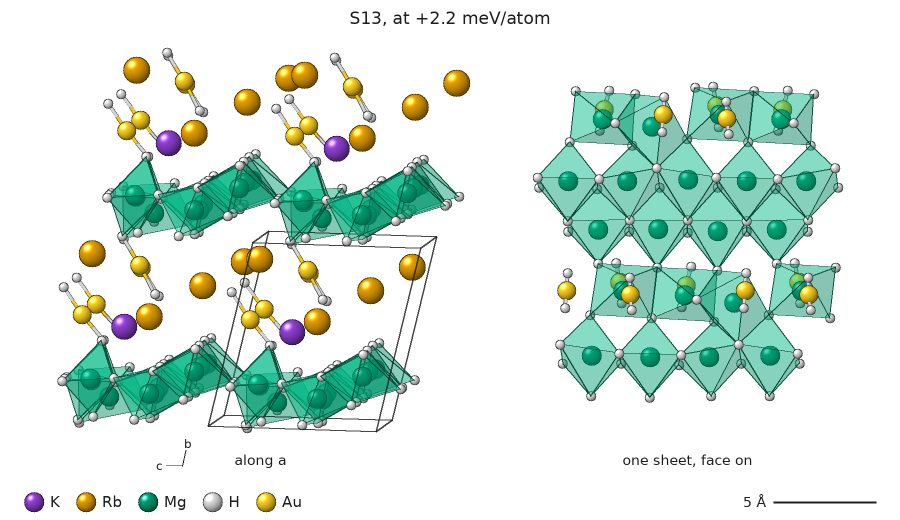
S13, at +2.2 meV/atom, seen along a (left) and as one sheet, face on (right), with its conventional cell outlined. Polyhedra are drawn round Mg, and the bonds of Rb and K are left out.

S14, with 45 atoms in the cell that was calculated:
P1; a 8.752, b 9.600, c 9.656, α 71.4, β 63.1, γ 89.6
K 0.280 0.525 0.426
Rb 0.825 0.602 0.340
Rb 0.103 0.711 0.783
Rb 0.487 0.902 0.013
Rb 0.642 0.708 0.704
Mg 0.863 0.141 0.594
Mg 0.528 0.141 0.594
Mg 0.187 0.126 0.611
Mg 0.588 0.298 0.806
Mg 0.252 0.288 0.815
Mg 0.917 0.289 0.814
Mg 0.216 0.207 0.213
Mg 0.899 0.281 0.183
Mg 0.556 0.206 0.213
H 0.705 0.292 0.572
H 0.927 0.479 0.118
H 0.670 0.008 0.647
H 0.364 0.281 0.583
H 0.538 0.404 0.237
H 0.345 0.000 0.637
H 0.037 0.282 0.583
H 0.300 0.723 0.939
H 0.005 0.000 0.637
H 0.440 0.430 0.769
H 0.452 0.690 0.526
H 0.418 0.151 0.824
H 0.109 0.424 0.765
H 0.750 0.721 0.941
H 0.076 0.143 0.833
H 0.773 0.430 0.768
H 0.009 0.691 0.525
H 0.743 0.151 0.824
H 0.969 0.189 0.355
H 0.204 0.405 0.239
H 0.131 0.247 0.052
H 0.660 0.188 0.355
H 0.571 0.003 0.213
H 0.800 0.245 0.052
H 0.310 0.177 0.365
H 0.202 0.003 0.213
H 0.464 0.231 0.056
Au 0.651 0.559 0.083
Au 0.254 0.560 0.083
Au 0.105 0.850 0.377
Au 0.505 0.849 0.377
Rb has 2 to 8 H at 2.58–3.01 Å; K has 7 H at 2.65–2.83 Å; Mg has 5 or 6 H at 1.79–2.03 Å; Au has 2 H at 1.62–1.64 Å.
Volume 15.03 Å³/atom. Energy +2.4 meV/atom.
By those neighbours, the Rb polyhedra share corners, edges and faces with one another and form chains; no two K share an anion; the Mg polyhedra share corners and edges with one another and form sheets; no two Au share an anion. All the bonds between cations and anions together form a three-dimensional network.

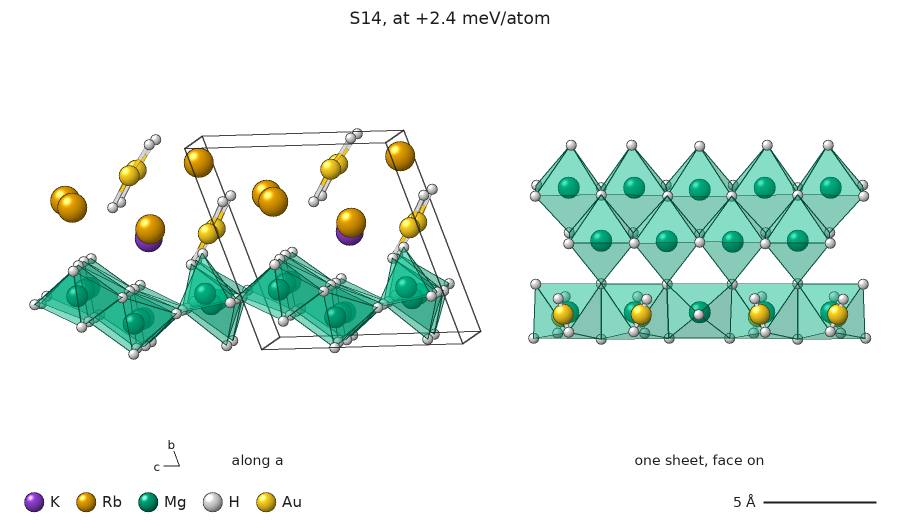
S14, at +2.4 meV/atom, seen along a (left) and as one sheet, face on (right), with its conventional cell outlined. Polyhedra are drawn round Mg, and the bonds of Rb and K are left out.

S15, with 45 atoms in the cell that was calculated:
P1; a 8.745, b 9.606, c 9.651, α 70.8, β 63.1, γ 88.2
K 0.282 0.533 0.423
Rb 0.832 0.609 0.341
Rb 0.108 0.719 0.779
Rb 0.488 0.908 0.013
Rb 0.643 0.715 0.706
Mg 0.860 0.149 0.594
Mg 0.526 0.148 0.593
Mg 0.186 0.134 0.610
Mg 0.582 0.305 0.806
Mg 0.246 0.295 0.815
Mg 0.912 0.297 0.812
Mg 0.211 0.217 0.212
Mg 0.890 0.288 0.184
Mg 0.551 0.212 0.212
H 0.698 0.300 0.572
H 0.894 0.487 0.119
H 0.671 0.015 0.647
H 0.358 0.287 0.583
H 0.532 0.411 0.229
H 0.346 0.007 0.637
H 0.032 0.290 0.581
H 0.305 0.732 0.936
H 0.007 0.008 0.636
H 0.428 0.437 0.771
H 0.455 0.695 0.525
H 0.414 0.158 0.824
H 0.100 0.432 0.764
H 0.758 0.728 0.948
H 0.074 0.151 0.832
H 0.764 0.437 0.765
H 0.009 0.701 0.524
H 0.741 0.158 0.824
H 0.965 0.200 0.354
H 0.192 0.414 0.241
H 0.124 0.257 0.052
H 0.656 0.191 0.355
H 0.570 0.008 0.213
H 0.795 0.250 0.051
H 0.306 0.185 0.364
H 0.201 0.013 0.212
H 0.458 0.239 0.056
Au 0.660 0.564 0.084
Au 0.254 0.570 0.082
Au 0.104 0.860 0.376
Au 0.506 0.855 0.376
Rb has 2 to 8 H at 2.61–3.03 Å; K has 7 H at 2.61–2.85 Å; Mg has 5 or 6 H at 1.80–2.03 Å; Au has 2 H at 1.62–1.64 Å.
Volume 15.02 Å³/atom. Energy +2.4 meV/atom.
By those neighbours, the Rb polyhedra share corners, edges and faces with one another and form chains; no two K share an anion; the Mg polyhedra share corners and edges with one another and form sheets; no two Au share an anion. All the bonds between cations and anions together form a three-dimensional network.

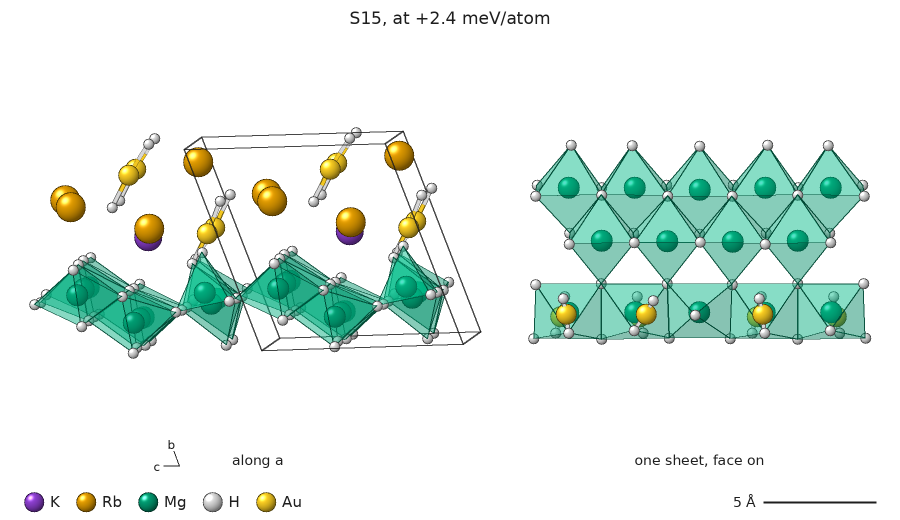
S15, at +2.4 meV/atom, seen along a (left) and as one sheet, face on (right), with its conventional cell outlined. Polyhedra are drawn round Mg, and the bonds of Rb and K are left out.

S16, with 45 atoms in the cell that was calculated:
P1; a 8.756, b 9.204, c 9.525, α 102.9, β 116.9, γ 91.6
K 0.707 0.481 0.403
Rb 0.243 0.397 0.487
Rb 0.865 0.273 0.748
Rb 0.488 0.141 0.958
Rb 0.038 0.068 0.095
Mg 0.122 0.873 0.581
Mg 0.455 0.868 0.581
Mg 0.789 0.866 0.582
Mg 0.398 0.710 0.811
Mg 0.727 0.704 0.804
Mg 0.063 0.703 0.803
Mg 0.765 0.768 0.191
Mg 0.088 0.705 0.198
Mg 0.421 0.783 0.195
H 0.280 0.719 0.575
H 0.071 0.479 0.166
H 0.310 0.006 0.614
H 0.615 0.716 0.574
H 0.414 0.577 0.231
H 0.638 0.998 0.603
H 0.950 0.719 0.574
H 0.801 0.270 0.017
H 0.970 0.003 0.612
H 0.542 0.573 0.777
H 0.542 0.287 0.483
H 0.571 0.858 0.813
H 0.872 0.569 0.765
H 0.197 0.254 0.976
H 0.903 0.852 0.810
H 0.213 0.570 0.773
H 0.936 0.288 0.487
H 0.237 0.858 0.816
H 0.013 0.827 0.344
H 0.693 0.533 0.135
H 0.865 0.768 0.043
H 0.322 0.807 0.343
H 0.405 0.991 0.170
H 0.170 0.745 0.045
H 0.668 0.792 0.342
H 0.749 0.987 0.180
H 0.516 0.756 0.046
Au 0.297 0.418 0.100
Au 0.861 0.461 0.126
Au 0.842 0.135 0.340
Au 0.482 0.135 0.333
Rb has 6 or 7 H at 2.69–3.11 Å; K has 8 H at 2.64–3.04 Å; Mg has 5 or 6 H at 1.87–2.11 Å; Au has 2 or 3 H at 1.63–1.75 Å.
Volume 14.66 Å³/atom. Energy +2.4 meV/atom.
By those neighbours, the Rb polyhedra share corners and edges with one another and form chains; no two K share an anion; the Mg polyhedra share corners and edges with one another and form sheets; no two Au share an anion. All the bonds between cations and anions together form a three-dimensional network.

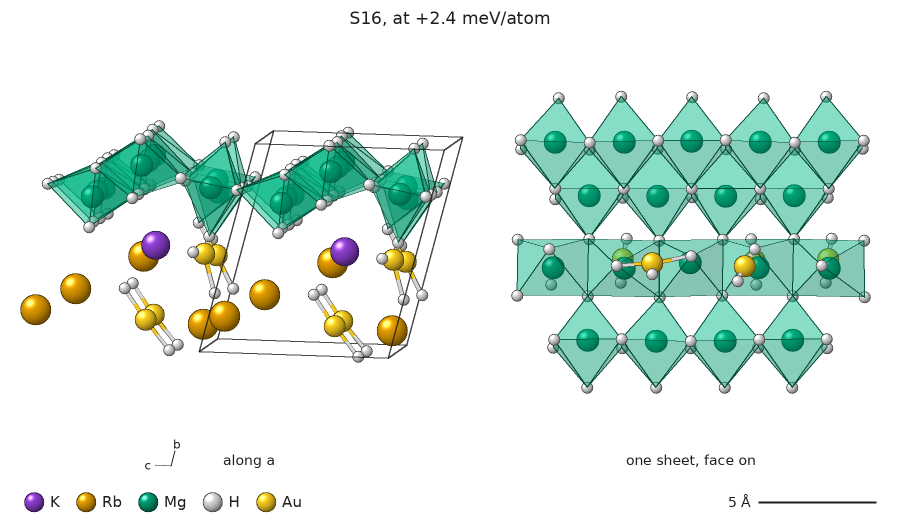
S16, at +2.4 meV/atom, seen along a (left) and as one sheet, face on (right), with its conventional cell outlined. Polyhedra are drawn round Mg, and the bonds of Rb and K are left out.

S17, with 45 atoms in the cell that was calculated:
P1; a 8.826, b 9.538, c 9.957, α 63.4, β 75.4, γ 62.6
K 0.150 0.194 0.472
Rb 0.426 0.813 0.290
Rb 0.859 0.543 0.096
Rb 0.833 0.994 0.263
Rb 0.435 0.509 0.110
Mg 0.505 0.976 0.854
Mg 0.835 0.979 0.856
Mg 0.168 0.970 0.871
Mg 0.818 0.780 0.690
Mg 0.149 0.774 0.700
Mg 0.482 0.777 0.697
Mg 0.165 0.375 0.775
Mg 0.514 0.381 0.719
Mg 0.816 0.368 0.823
H 0.698 0.004 0.710
H 0.502 0.451 0.507
H 0.657 0.918 0.995
H 0.036 0.002 0.714
H 0.879 0.388 0.610
H 0.980 0.934 0.995
H 0.360 0.003 0.714
H 0.165 0.722 0.271
H 0.333 0.913 0.999
H 0.003 0.818 0.560
H 0.852 0.233 0.354
H 0.956 0.751 0.842
H 0.324 0.835 0.563
H 0.778 0.717 0.291
H 0.287 0.745 0.848
H 0.664 0.821 0.562
H 0.427 0.167 0.223
H 0.622 0.741 0.849
H 0.406 0.221 0.800
H 0.208 0.376 0.575
H 0.272 0.529 0.739
H 0.719 0.220 0.815
H 0.765 0.333 0.021
H 0.575 0.529 0.757
H 0.065 0.215 0.821
H 0.129 0.313 0.999
H 0.927 0.528 0.775
Au 0.685 0.337 0.439
Au 0.824 0.560 0.454
Au 0.179 0.557 0.428
Au 0.284 0.241 0.106
Rb has 6 to 8 H at 2.66–3.23 Å; K has 7 H at 2.59–3.02 Å; Mg has 5 or 6 H at 1.82–2.08 Å; Au has 2 H at 1.62–1.65 Å.
Volume 14.76 Å³/atom. Energy +2.5 meV/atom.
By those neighbours, the Rb polyhedra share corners and edges with one another and form sheets; no two K share an anion; the Mg polyhedra share corners and edges with one another and form sheets; no two Au share an anion. All the bonds between cations and anions together form a three-dimensional network.

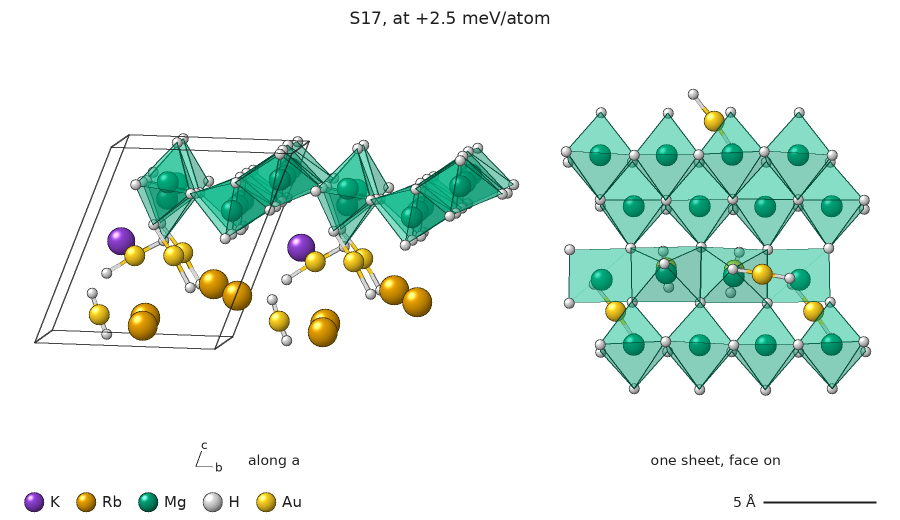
S17, at +2.5 meV/atom, seen along a (left) and as one sheet, face on (right), with its conventional cell outlined. Polyhedra are drawn round Mg, and the bonds of Rb and K are left out.

S18, with 45 atoms in the cell that was calculated:
P1; a 8.719, b 9.407, c 9.607, α 105.8, β 116.9, γ 92.1
K 0.777 0.326 0.124
Rb 0.463 0.140 0.531
Rb 0.291 0.296 0.169
Rb 0.929 0.119 0.433
Rb 0.132 0.481 0.826
Mg 0.545 0.883 0.016
Mg 0.878 0.879 0.015
Mg 0.214 0.881 0.018
Mg 0.811 0.720 0.227
Mg 0.151 0.728 0.238
Mg 0.486 0.726 0.238
Mg 0.184 0.782 0.619
Mg 0.501 0.719 0.619
Mg 0.842 0.791 0.626
H 0.698 0.736 0.003
H 0.450 0.486 0.537
H 0.743 0.022 0.064
H 0.039 0.734 0.008
H 0.826 0.587 0.645
H 0.062 0.012 0.037
H 0.371 0.738 0.010
H 0.159 0.286 0.392
H 0.398 0.018 0.049
H 0.964 0.592 0.206
H 0.943 0.302 0.937
H 0.993 0.873 0.247
H 0.289 0.592 0.191
H 0.642 0.272 0.338
H 0.333 0.878 0.252
H 0.627 0.586 0.201
H 0.424 0.306 0.943
H 0.662 0.872 0.250
H 0.433 0.831 0.779
H 0.088 0.549 0.543
H 0.289 0.795 0.479
H 0.742 0.812 0.774
H 0.826 0.998 0.623
H 0.592 0.754 0.475
H 0.089 0.804 0.773
H 0.184 0.000 0.640
H 0.934 0.779 0.474
Au 0.729 0.433 0.486
Au 0.247 0.478 0.514
Au 0.307 0.148 0.800
Au 0.892 0.145 0.790
Rb has 6 to 8 H at 2.70–3.34 Å (uncounted ones from 3.32); K has 6 H at 2.65–2.93 Å; Mg has 5 or 6 H at 1.87–2.11 Å; Au has 2 or 3 H at 1.62–1.77 Å.
Volume 14.76 Å³/atom. Energy +2.5 meV/atom.
By those neighbours, the Rb polyhedra share corners, edges and faces with one another and form chains; no two K share an anion; the Mg polyhedra share corners and edges with one another and form sheets; no two Au share an anion. All the bonds between cations and anions together form a three-dimensional network.

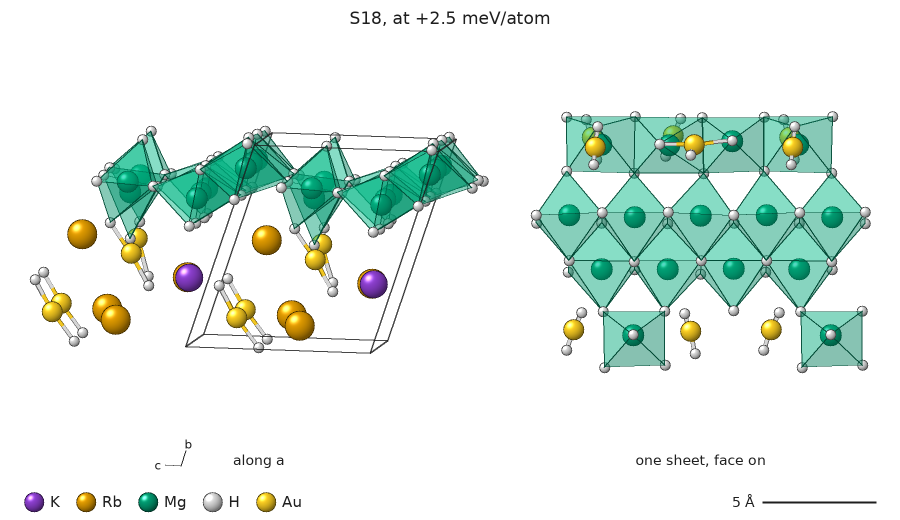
S18, at +2.5 meV/atom, seen along a (left) and as one sheet, face on (right), with its conventional cell outlined. Polyhedra are drawn round Mg, and the bonds of Rb and K are left out.

S19, with 45 atoms in the cell that was calculated:
P1; a 8.750, b 9.611, c 9.646, α 70.1, β 63.1, γ 87.5
K 0.493 0.093 0.592
Rb 0.150 0.395 0.261
Rb 0.872 0.286 0.827
Rb 0.697 0.464 0.184
Rb 0.343 0.294 0.889
Mg 0.463 0.863 0.008
Mg 0.128 0.861 0.008
Mg 0.801 0.873 0.994
Mg 0.408 0.703 0.799
Mg 0.078 0.712 0.791
Mg 0.745 0.717 0.786
Mg 0.435 0.793 0.395
Mg 0.100 0.719 0.419
Mg 0.776 0.787 0.394
H 0.292 0.710 0.031
H 0.102 0.518 0.481
H 0.316 0.995 0.952
H 0.959 0.718 0.022
H 0.802 0.588 0.372
H 0.977 0.999 0.969
H 0.631 0.724 0.017
H 0.221 0.262 0.638
H 0.640 0.002 0.967
H 0.225 0.572 0.842
H 0.985 0.290 0.081
H 0.249 0.852 0.777
H 0.893 0.579 0.834
H 0.677 0.258 0.664
H 0.914 0.859 0.770
H 0.563 0.572 0.835
H 0.513 0.298 0.079
H 0.574 0.854 0.775
H 0.334 0.816 0.248
H 0.449 0.589 0.399
H 0.192 0.758 0.552
H 0.023 0.807 0.249
H 0.771 0.989 0.403
H 0.866 0.748 0.551
H 0.680 0.817 0.242
H 0.420 0.995 0.402
H 0.530 0.763 0.551
Au 0.732 0.426 0.525
Au 0.314 0.433 0.522
Au 0.472 0.142 0.233
Au 0.880 0.135 0.235
Rb has 4 to 8 H at 2.64–3.14 Å; K has 7 H at 2.64–2.89 Å; Mg has 5 or 6 H at 1.82–2.04 Å; Au has 2 H at 1.62–1.65 Å.
Volume 14.99 Å³/atom. Energy +2.7 meV/atom.
By those neighbours, the Rb polyhedra share corners, edges and faces with one another and form sheets; no two K share an anion; the Mg polyhedra share corners and edges with one another and form sheets; no two Au share an anion. All the bonds between cations and anions together form a three-dimensional network.

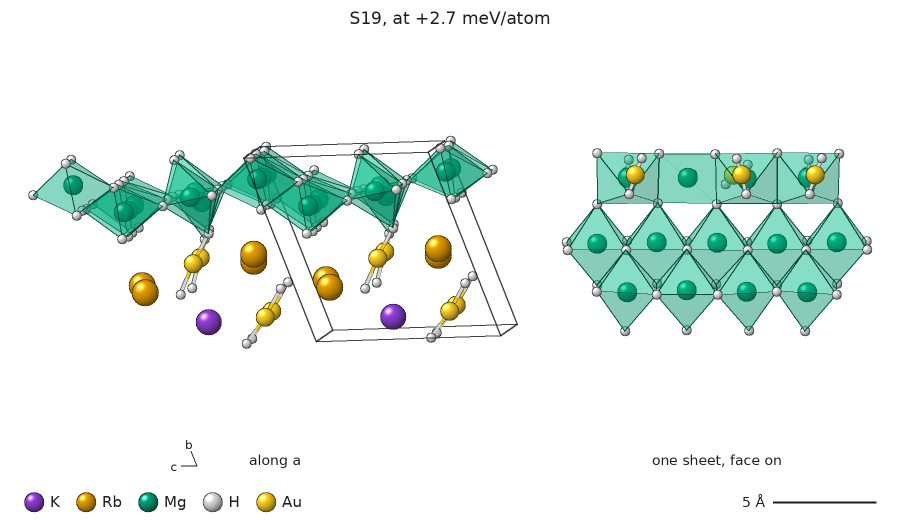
S19, at +2.7 meV/atom, seen along a (left) and as one sheet, face on (right), with its conventional cell outlined. Polyhedra are drawn round Mg, and the bonds of Rb and K are left out.

The lowest state's formation energy from the elements is -0.185 eV per atom. It lies at +88.6 meV/atom against the lowest mixture of the competing phases that were tried. At 0 K in this potential, KRb4Mg9Au4H27 is unstable against decomposition into MgAu, KMgH3, RbMgH3 and H2.
